# The orderings of BaCaPb4Br2O5 on framework F1

The nominal charges in BaCaPb4Br2O5 are Ba +2, Ca +2, Pb +2, Br -1 and O -2. This lists ways in which its elements can be arranged on one framework, each relaxed, atoms and cell together. These energies come from a learned interatomic potential, not from DFT, and are for static structures at zero pressure.

Framework F1 was taken from state S1. In its cell of 52 atoms, Ba and Pb share sites, which gives 4845 arrangements. With the shared sites taken as alike it has space group Pnma, and 8 symmetry operations map the cell on itself. Symmetry leaves 649 distinct ones, and all were relaxed. In 206 the atoms left the framework as they relaxed.

The mean cell, in Å and degrees: a 5.965, b 13.373, c 15.296, α 89.6, β 89.9, γ 89.9
Its other atoms, in fractional coordinates:
Ca 0.345 0.931 0.251
Ca 0.850 0.571 0.750
Ca 0.155 0.432 0.250
Ca 0.651 0.069 0.749
Br 0.225 0.604 0.108
Br 0.717 0.896 0.888
Br 0.720 0.892 0.616
Br 0.227 0.604 0.388
Br 0.281 0.107 0.115
Br 0.782 0.395 0.889
Br 0.776 0.391 0.613
Br 0.276 0.106 0.387
O 0.561 0.848 0.146
O 0.801 0.522 0.251
O 0.569 0.635 0.844
O 0.065 0.868 0.157
O 0.062 0.655 0.855
O 0.291 0.986 0.751
O 0.567 0.631 0.654
O 0.559 0.847 0.358
O 0.062 0.653 0.642
O 0.064 0.867 0.347
O 0.438 0.369 0.156
O 0.705 0.017 0.252
O 0.433 0.155 0.857
O 0.938 0.348 0.145
O 0.932 0.132 0.843
O 0.200 0.483 0.750
O 0.437 0.151 0.641
O 0.438 0.368 0.345
O 0.932 0.130 0.652
O 0.940 0.347 0.355
The shared sites:
1 0.799 0.980 0.118
2 0.302 0.517 0.886
3 0.295 0.815 0.051
4 0.795 0.688 0.945
5 0.828 0.760 0.251
6 0.794 0.687 0.552
7 0.335 0.737 0.747
8 0.292 0.813 0.449
9 0.300 0.516 0.615
10 0.797 0.979 0.385
11 0.703 0.484 0.117
12 0.199 0.022 0.883
13 0.207 0.314 0.053
14 0.704 0.184 0.949
15 0.670 0.262 0.250
16 0.704 0.184 0.549
17 0.166 0.237 0.746
18 0.207 0.312 0.447
19 0.199 0.018 0.615
20 0.704 0.481 0.385

Each line gives the elements on the shared sites in that order, the space group before relaxing if it isn't P1, the number of arrangements that symmetry makes the same as this one, the relaxed volume in Å³/atom, and the energy in meV per atom above the lowest state of BaCaPb4Br2O5 that the search found. These are the 100 lowest of the 649, in no order.

Pb Pb Pb Pb Pb Pb Ba Pb Pb Pb Ba Pb Pb Pb Ba Pb Pb Pb Ba Pb, ×8, 23.37, +62.8
Pb Pb Pb Ba Pb Pb Ba Pb Pb Pb Pb Pb Pb Pb Ba Pb Pb Pb Pb Ba, ×8, 23.20, +65.8
Ba Pb Pb Pb Ba Pb Pb Pb Pb Pb Pb Pb Pb Ba Ba Pb Pb Pb Pb Pb, ×8, 23.29, +63.4
Pb Pb Pb Pb Ba Pb Ba Pb Pb Pb Pb Pb Pb Ba Pb Ba Pb Pb Pb Pb, Pm, ×4, 23.16, +56.0
Pb Ba Pb Pb Ba Pb Pb Pb Pb Pb Pb Pb Pb Pb Ba Pb Pb Pb Ba Pb, P21, ×4, 23.23, +57.3
Pb Pb Ba Pb Ba Pb Ba Pb Pb Pb Pb Pb Pb Pb Pb Pb Pb Pb Pb Ba, ×8, 23.17, +66.1
Pb Pb Pb Pb Ba Pb Pb Pb Pb Pb Ba Pb Pb Pb Ba Ba Pb Pb Pb Pb, ×8, 23.19, +58.5
Pb Pb Ba Pb Ba Pb Pb Pb Pb Pb Pb Pb Pb Pb Ba Ba Pb Pb Pb Pb, ×8, 23.04, +57.9
Pb Pb Ba Pb Pb Pb Ba Pb Pb Pb Pb Pb Pb Pb Ba Pb Pb Ba Pb Pb, ×8, 23.04, +62.4
Ba Pb Pb Pb Ba Pb Ba Pb Pb Pb Ba Pb Pb Pb Pb Pb Pb Pb Pb Pb, ×8, 23.18, +61.4
Pb Pb Pb Pb Ba Pb Pb Ba Pb Pb Pb Pb Pb Pb Ba Pb Pb Ba Pb Pb, Pc, ×4, 23.75, +63.8
Ba Ba Pb Pb Ba Pb Ba Pb Pb Pb Pb Pb Pb Pb Pb Pb Pb Pb Pb Pb, P21, ×4, 23.08, +64.9
Pb Pb Pb Pb Pb Pb Ba Pb Pb Pb Ba Pb Pb Pb Ba Ba Pb Pb Pb Pb, ×8, 23.17, +57.8
Pb Pb Ba Pb Pb Pb Ba Pb Pb Pb Pb Pb Pb Pb Ba Ba Pb Pb Pb Pb, P21, ×4, 23.09, +51.8
Ba Pb Pb Pb Pb Ba Ba Pb Pb Pb Pb Pb Pb Pb Ba Pb Pb Pb Pb Pb, ×8, 23.05, +60.5
Pb Pb Ba Pb Ba Pb Pb Pb Pb Pb Pb Pb Pb Pb Ba Pb Pb Ba Pb Pb, P21, ×4, 22.97, +66.4
Pb Pb Pb Pb Pb Pb Ba Pb Pb Ba Pb Pb Pb Pb Ba Pb Pb Pb Ba Pb, P-1, ×4, 23.27, +57.1
Pb Pb Pb Pb Ba Pb Pb Pb Pb Pb Ba Pb Pb Pb Ba Pb Pb Pb Ba Pb, ×8, 23.37, +62.3
Pb Pb Ba Pb Ba Pb Pb Pb Pb Pb Pb Pb Pb Pb Ba Pb Pb Pb Ba Pb, ×8, 23.12, +60.3
Pb Pb Pb Pb Ba Pb Ba Pb Pb Pb Pb Pb Pb Ba Pb Pb Pb Ba Pb Pb, Pc, ×4, 22.92, +48.2
Ba Pb Pb Pb Pb Pb Ba Pb Pb Pb Pb Pb Pb Ba Ba Pb Pb Pb Pb Pb, ×8, 23.24, +59.3
Pb Pb Pb Pb Pb Pb Ba Pb Pb Ba Pb Pb Pb Pb Ba Pb Pb Ba Pb Pb, ×8, 23.15, +62.9
Pb Ba Pb Pb Pb Pb Ba Pb Pb Pb Ba Pb Pb Pb Pb Ba Pb Pb Pb Pb, ×8, 23.04, +61.3, left the framework
Ba Pb Pb Pb Ba Pb Ba Pb Pb Pb Pb Pb Pb Pb Ba Pb Pb Pb Pb Pb, ×8, 22.94, +33.3
Pb Pb Pb Pb Ba Pb Ba Pb Pb Pb Ba Pb Pb Pb Pb Ba Pb Pb Pb Pb, ×8, 23.12, +53.1
Pb Pb Ba Pb Ba Pb Ba Pb Pb Pb Pb Pb Pb Pb Pb Ba Pb Pb Pb Pb, ×8, 23.09, +59.6
Pb Pb Pb Pb Ba Pb Ba Pb Pb Pb Pb Pb Pb Pb Ba Pb Pb Pb Ba Pb, ×8, 22.94, +29.5
Pb Pb Pb Pb Ba Pb Pb Pb Ba Pb Pb Pb Pb Pb Ba Pb Pb Pb Ba Pb, Pc, ×4, 23.18, +56.7
Pb Pb Pb Pb Pb Pb Ba Pb Pb Pb Ba Pb Pb Ba Pb Ba Pb Pb Pb Pb, ×8, 23.41, +64.3, left the framework
Pb Pb Pb Pb Pb Pb Ba Pb Pb Pb Pb Pb Pb Ba Ba Pb Pb Pb Ba Pb, ×8, 23.27, +59.9
Pb Pb Pb Pb Pb Ba Ba Pb Pb Pb Pb Pb Pb Pb Ba Pb Pb Ba Pb Pb, P-1, ×4, 23.13, +61.4
Ba Pb Pb Pb Ba Pb Pb Pb Pb Pb Ba Pb Pb Pb Ba Pb Pb Pb Pb Pb, Pc, ×4, 23.18, +62.9
Ba Pb Pb Pb Ba Pb Ba Pb Pb Pb Pb Pb Pb Ba Pb Pb Pb Pb Pb Pb, ×8, 23.44, +64.4
Pb Pb Pb Pb Pb Pb Ba Pb Pb Pb Pb Pb Pb Ba Ba Pb Pb Ba Pb Pb, ×8, 22.89, +57.2
Ba Pb Pb Pb Pb Pb Ba Pb Pb Ba Pb Pb Pb Pb Ba Pb Pb Pb Pb Pb, Pm, ×4, 23.42, +66.0
Pb Pb Pb Pb Ba Pb Ba Pb Pb Ba Pb Pb Pb Pb Pb Pb Pb Ba Pb Pb, ×8, 23.23, +58.5
Pb Ba Pb Pb Pb Pb Ba Pb Pb Pb Pb Pb Pb Pb Ba Pb Pb Pb Pb Ba, P21, ×4, 23.40, +64.8
Pb Pb Pb Pb Ba Pb Ba Pb Pb Pb Pb Pb Pb Pb Ba Pb Pb Ba Pb Pb, ×8, 22.78, +32.2
Pb Pb Pb Ba Ba Pb Pb Pb Pb Pb Pb Pb Pb Pb Ba Pb Pb Pb Ba Pb, ×8, 23.17, +56.1
Pb Pb Pb Pb Ba Pb Pb Pb Pb Pb Pb Pb Pb Ba Ba Ba Pb Pb Pb Pb, Pm, ×4, 23.13, +59.1
Pb Pb Pb Pb Ba Pb Pb Pb Pb Pb Pb Pb Pb Ba Ba Pb Pb Ba Pb Pb, ×8, 22.87, +55.9
Pb Pb Pb Pb Ba Ba Pb Pb Pb Pb Pb Pb Pb Pb Ba Pb Pb Pb Ba Pb, ×8, 23.13, +55.8
Pb Pb Pb Pb Ba Pb Ba Pb Pb Pb Ba Pb Pb Pb Pb Pb Pb Pb Ba Pb, Pc, ×4, 23.47, +59.8
Pb Pb Pb Pb Ba Pb Ba Pb Pb Pb Pb Pb Pb Pb Ba Ba Pb Pb Pb Pb, ×8, 22.83, +26.8
Pb Pb Ba Pb Ba Pb Ba Pb Pb Pb Pb Pb Pb Pb Pb Pb Pb Pb Ba Pb, ×8, 23.28, +63.7
Pb Pb Pb Pb Pb Pb Ba Pb Pb Pb Pb Pb Pb Ba Ba Ba Pb Pb Pb Pb, Pm, ×4, 23.09, +57.4
Pb Pb Ba Pb Pb Pb Ba Pb Pb Pb Pb Pb Pb Pb Ba Pb Pb Pb Pb Ba, ×8, 23.21, +59.4
Pb Pb Pb Ba Pb Pb Ba Pb Pb Pb Pb Pb Pb Pb Ba Pb Pb Ba Pb Pb, P21, ×4, 23.01, +65.5
Ba Pb Pb Ba Ba Pb Ba Pb Pb Pb Pb Pb Pb Pb Pb Pb Pb Pb Pb Pb, ×8, 22.95, +64.7
Pb Pb Pb Pb Ba Pb Pb Pb Pb Pb Pb Pb Pb Ba Ba Pb Pb Pb Ba Pb, ×8, 23.41, +60.3
Ba Pb Pb Pb Pb Pb Ba Pb Pb Pb Ba Pb Pb Pb Ba Pb Pb Pb Pb Pb, ×8, 23.21, +60.5
Ba Pb Ba Pb Pb Pb Ba Pb Pb Pb Pb Pb Pb Pb Ba Pb Pb Pb Pb Pb, ×8, 23.20, +61.6
Pb Pb Ba Pb Ba Pb Ba Pb Pb Pb Pb Pb Pb Pb Pb Pb Pb Ba Pb Pb, ×8, 23.35, +62.8
Pb Pb Pb Pb Ba Pb Ba Pb Pb Pb Ba Pb Pb Pb Pb Pb Pb Ba Pb Pb, ×8, 23.37, +59.5
Pb Pb Pb Ba Ba Pb Pb Pb Pb Pb Pb Pb Pb Pb Ba Ba Pb Pb Pb Pb, P21, ×4, 23.27, +55.9
Ba Pb Pb Pb Ba Pb Ba Pb Pb Pb Pb Pb Pb Pb Pb Pb Pb Pb Pb Ba, ×8, 23.30, +62.6
Ba Pb Pb Pb Pb Pb Ba Pb Pb Pb Pb Pb Pb Pb Ba Pb Pb Pb Ba Pb, P21, ×4, 23.39, +57.5
Pb Pb Pb Pb Ba Ba Pb Pb Pb Pb Pb Pb Pb Pb Pb Ba Pb Ba Pb Pb, ×8, 23.84, +61.6, left the framework
Pb Pb Ba Pb Ba Pb Pb Pb Pb Pb Pb Pb Pb Ba Ba Pb Pb Pb Pb Pb, ×8, 23.68, +53.1
Pb Ba Pb Pb Ba Pb Ba Pb Pb Pb Pb Pb Pb Pb Ba Pb Pb Pb Pb Pb, ×8, 22.93, +33.2
Pb Pb Pb Pb Ba Pb Pb Pb Pb Pb Pb Pb Pb Pb Ba Ba Pb Pb Pb Ba, ×8, 23.07, +56.1
Ba Pb Pb Pb Pb Pb Ba Pb Pb Pb Pb Pb Pb Pb Ba Pb Pb Ba Pb Pb, ×8, 23.09, +64.4
Pb Pb Ba Pb Ba Pb Ba Pb Pb Pb Ba Pb Pb Pb Pb Pb Pb Pb Pb Pb, ×8, 23.12, +64.0
Pb Pb Pb Pb Pb Pb Ba Pb Pb Pb Pb Pb Pb Pb Ba Pb Pb Pb Ba Ba, ×8, 23.26, +59.5
Ba Pb Pb Pb Ba Pb Pb Pb Pb Pb Pb Pb Pb Pb Ba Ba Pb Pb Pb Pb, ×8, 23.32, +59.7
Ba Pb Pb Pb Ba Pb Pb Pb Pb Pb Pb Pb Pb Pb Ba Pb Pb Ba Pb Pb, ×8, 23.08, +65.3
Pb Ba Pb Pb Ba Pb Ba Pb Pb Pb Ba Pb Pb Pb Pb Pb Pb Pb Pb Pb, ×8, 23.22, +60.4
Pb Pb Pb Pb Ba Pb Pb Pb Pb Pb Pb Pb Pb Pb Ba Pb Pb Pb Ba Ba, ×8, 23.20, +58.7
Ba Pb Pb Pb Pb Pb Ba Pb Pb Pb Pb Pb Pb Pb Ba Ba Pb Pb Pb Pb, ×8, 23.29, +55.6
Pb Pb Pb Pb Ba Pb Ba Pb Pb Pb Pb Pb Pb Pb Pb Ba Pb Ba Pb Pb, P21, ×4, 23.83, +46.2
Pb Pb Pb Ba Ba Pb Ba Pb Pb Pb Pb Pb Pb Ba Pb Pb Pb Pb Pb Pb, ×8, 23.60, +58.3
Pb Pb Pb Pb Ba Pb Ba Pb Pb Pb Ba Pb Pb Pb Ba Pb Pb Pb Pb Pb, ×8, 22.99, +32.9
Pb Pb Ba Pb Ba Pb Ba Pb Pb Pb Pb Pb Pb Pb Ba Pb Pb Pb Pb Pb, ×8, 22.80, +33.5
Ba Pb Pb Pb Ba Pb Pb Pb Pb Pb Pb Pb Pb Pb Ba Pb Pb Pb Ba Pb, ×8, 23.39, +60.4
Pb Pb Pb Pb Pb Pb Ba Pb Pb Pb Pb Pb Pb Pb Ba Ba Pb Pb Pb Ba, ×8, 23.13, +55.2
Pb Pb Ba Pb Pb Pb Ba Pb Pb Pb Pb Pb Pb Ba Ba Pb Pb Pb Pb Pb, P-1, ×4, 22.99, +48.9
Pb Pb Ba Pb Ba Pb Pb Pb Pb Pb Ba Pb Pb Pb Ba Pb Pb Pb Pb Pb, ×8, 23.19, +64.0
Pb Pb Pb Pb Pb Pb Ba Pb Pb Pb Pb Pb Pb Pb Ba Ba Pb Ba Pb Pb, ×8, 23.68, +59.2
Ba Pb Pb Pb Ba Pb Ba Pb Pb Pb Pb Pb Pb Pb Pb Ba Pb Pb Pb Pb, ×8, 23.28, +59.5
Pb Pb Pb Pb Ba Pb Pb Pb Pb Pb Pb Ba Pb Pb Ba Pb Pb Pb Ba Pb, Pm, ×4, 23.54, +65.3
Pb Ba Pb Pb Pb Pb Ba Pb Pb Pb Ba Pb Pb Pb Ba Pb Pb Pb Pb Pb, P-1, ×4, 23.22, +60.3
Pb Pb Pb Pb Ba Pb Pb Pb Pb Pb Pb Ba Pb Pb Ba Pb Pb Ba Pb Pb, ×8, 22.98, +58.4
Pb Pb Pb Ba Pb Pb Ba Pb Pb Pb Pb Pb Pb Ba Ba Pb Pb Pb Pb Pb, ×8, 23.69, +59.3
Ba Pb Pb Pb Ba Pb Pb Pb Pb Pb Pb Pb Pb Pb Ba Pb Pb Pb Pb Ba, P21, ×4, 23.41, +64.9
Pb Pb Pb Pb Ba Pb Ba Pb Pb Pb Pb Pb Pb Pb Pb Ba Pb Pb Pb Ba, ×8, 23.25, +52.6
Pb Pb Ba Pb Ba Pb Ba Pb Pb Pb Pb Pb Pb Ba Pb Pb Pb Pb Pb Pb, ×8, 23.61, +54.2
Pb Pb Pb Pb Ba Pb Pb Pb Pb Pb Pb Pb Pb Pb Ba Pb Pb Ba Ba Pb, ×8, 23.08, +58.7
Pb Pb Pb Ba Ba Pb Ba Pb Pb Pb Pb Pb Pb Pb Ba Pb Pb Pb Pb Pb, ×8, 22.77, +34.4
Pb Pb Pb Pb Ba Pb Ba Pb Pb Pb Pb Pb Pb Pb Ba Pb Ba Pb Pb Pb, Pnma, ×1, 22.59, 0.0
Pb Pb Pb Pb Ba Pb Pb Pb Pb Pb Pb Pb Pb Pb Ba Ba Pb Pb Ba Pb, ×8, 23.24, +59.9
Pb Pb Pb Ba Ba Pb Pb Pb Pb Pb Pb Pb Pb Ba Ba Pb Pb Pb Pb Pb, Pc, ×4, 23.66, +51.1
Ba Pb Pb Pb Pb Pb Ba Pb Pb Pb Pb Pb Pb Pb Ba Pb Pb Pb Pb Ba, ×8, 23.32, +61.6
Pb Pb Pb Pb Ba Pb Ba Pb Pb Pb Pb Pb Pb Pb Pb Pb Pb Ba Pb Ba, ×8, 23.39, +60.2
Pb Pb Pb Pb Pb Pb Ba Pb Pb Pb Pb Pb Pb Pb Ba Pb Pb Ba Ba Pb, ×8, 23.05, +60.9
Ba Pb Pb Pb Ba Pb Ba Pb Pb Pb Pb Pb Pb Pb Pb Pb Pb Pb Ba Pb, ×8, 23.39, +62.1
Pb Pb Ba Pb Pb Pb Ba Pb Pb Pb Ba Pb Pb Pb Ba Pb Pb Pb Pb Pb, ×8, 23.19, +58.7
Ba Pb Pb Pb Ba Pb Ba Pb Pb Pb Pb Pb Pb Pb Pb Pb Pb Ba Pb Pb, ×8, 23.27, +58.4
Pb Pb Pb Pb Ba Pb Pb Pb Pb Pb Pb Pb Pb Pb Ba Ba Pb Ba Pb Pb, ×8, 23.67, +56.7
Pb Pb Pb Pb Ba Pb Ba Pb Pb Pb Pb Pb Pb Pb Pb Pb Pb Pb Ba Ba, P21, ×4, 23.31, +55.5
Pb Ba Pb Pb Ba Pb Pb Pb Pb Pb Ba Pb Pb Pb Ba Pb Pb Pb Pb Pb, ×8, 23.21, +59.1

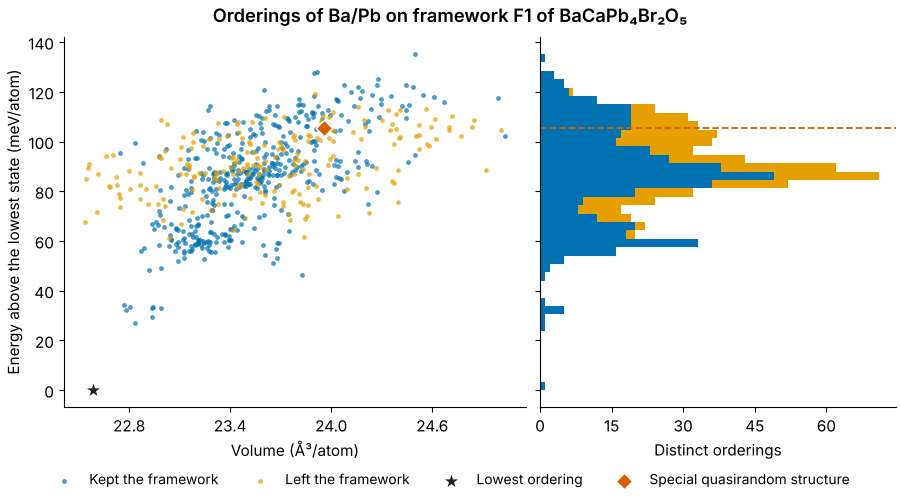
The 649 distinct orderings of Ba/Pb in the 52-atom cell of framework F1 lie from 0.0 to +135.2 meV/atom once relaxed. The special quasirandom structure lies at +105.6. The mean over all arrangements is +87.5. In 206 the atoms left the framework.
